# The search for the structures of CoSn4S2N2O12

The nominal charges in CoSn4S2N2O12 are Co +2, Sn +4, S +6, N -3 and O -2. A search relaxed 35527 starts, in cells of up to 63 atoms, and found 4200 distinct states, numbered from the lowest. These energies come from a learned interatomic potential, not from DFT, and are for static structures at zero pressure. They are in meV per atom above the lowest state. A structure is given by its space group, its conventional cell in Å and degrees, and one atom of each site, with its Wyckoff position and fractional coordinates. Wave vectors and meshes refer to the primitive cell that was calculated, which isn't always the one printed. An atom's neighbours are those within 1.2 times the distance of its nearest, with each distance scaled by the two atoms' covalent radii, and any within the sum of those radii.

## The course of the search

Of the states, 44 lie within 5 meV/atom of the lowest, 71 within 10, 137 within 25, 316 within 50 and 880 within 100. After the first search, 3 more lineages each began from starts of their own, and then all were merged. Before the merger the first search ended at +0.9 meV/atom, and the others at +66.5, +92.0 and +84.0. No start reached the lowest state directly: it came from changing or reordering another, so a lower state may well exist. Within 50 meV/atom of it, starts reached 316 states, 175 of them only once and 25 twice. By the Chao1 estimate about 586 more in that range were missed.

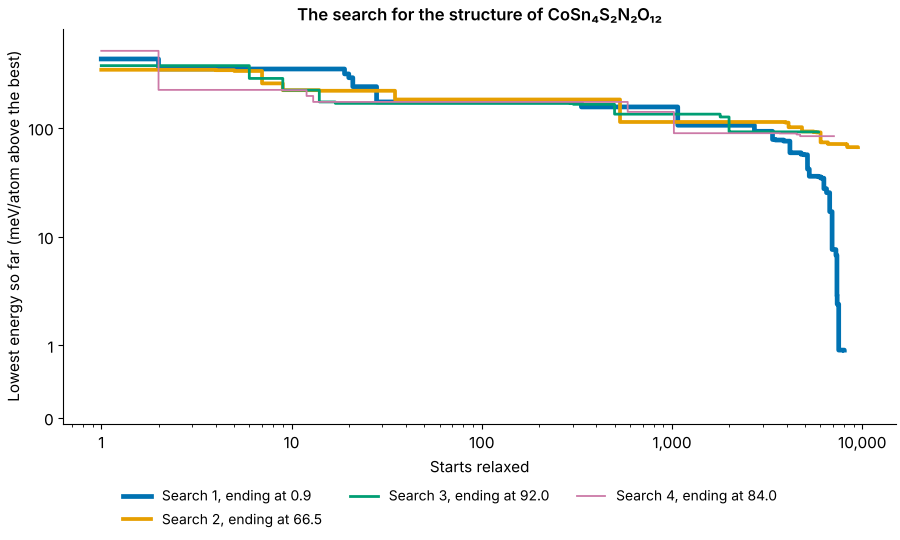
The lowest energy against the number of starts in 4 independent searches, which ended at 0.9, 66.5, 92.0 and 84.0 meV/atom above the lowest state. They were then merged, and 4,950 more starts, not shown, lowered it by 0.9 meV/atom. The energy axis is linear up to 1 meV/atom and logarithmic above.

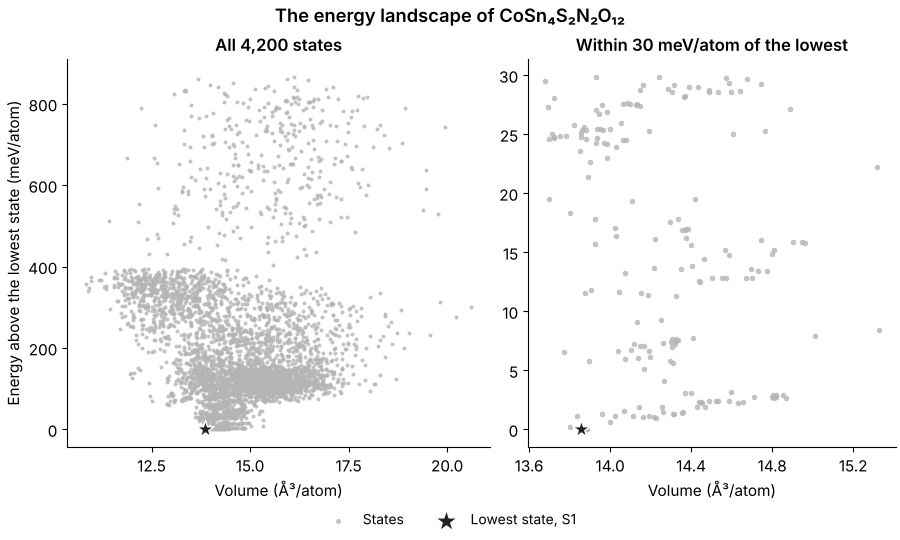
The energy and volume of the 4,200 states that the search relaxed fully, of which 184 lie within 30 meV/atom of the lowest. The lowest, S1, has space group P1 and 13.86 Å³/atom. Only the lower starts were followed to the end, so high states are under-counted.

## The low-lying structures

S1, with 42 atoms in the cell that was calculated:
P1; a 4.656, b 6.393, c 19.801, α 98.8, β 92.3, γ 90.0
Co 0.777 0.212 0.610
Co 0.779 0.684 0.611
Sn 0.403 0.623 0.978
Sn 0.883 0.817 0.857
Sn 0.376 0.509 0.738
Sn 0.925 0.924 0.101
Sn 0.408 0.124 0.980
Sn 0.883 0.314 0.857
Sn 0.363 0.007 0.733
Sn 0.926 0.439 0.101
S 0.091 0.956 0.625
S 0.021 0.770 0.286
S 0.211 0.421 0.551
S 0.463 0.228 0.198
N 0.609 0.906 0.487
N 0.615 0.855 0.432
N 0.695 0.290 0.355
N 0.599 0.355 0.404
O 0.708 0.659 0.054
O 0.217 0.896 0.026
O 0.598 0.854 0.934
O 0.668 0.546 0.817
O 0.567 0.248 0.693
O 0.567 0.728 0.693
O 0.533 0.427 0.563
O 0.157 0.283 0.778
O 0.195 0.958 0.297
O 0.621 0.024 0.176
O 0.217 0.396 0.026
O 0.088 0.706 0.152
O 0.598 0.350 0.934
O 0.092 0.587 0.903
O 0.096 0.087 0.902
O 0.668 0.044 0.812
O 0.111 0.216 0.519
O 0.156 0.773 0.778
O 0.110 0.596 0.519
O 0.088 0.455 0.625
O 0.159 0.574 0.296
O 0.621 0.410 0.176
O 0.739 0.159 0.055
O 0.175 0.202 0.146
Co has 3 O at 1.92–2.10 Å; Sn has 5 or 6 O at 1.98–2.18 Å; S has 0 to 4 O at 1.43–1.66 Å; N–N contacts of 1.10 Å.
Volume 13.86 Å³/atom. Energy 0.0 meV/atom.
By those neighbours, the Co polyhedra share edges with one another and form isolated groups; the Sn polyhedra share corners and edges with one another and form sheets; no two S share an anion. All the bonds between cations and anions together form isolated groups and sheets.

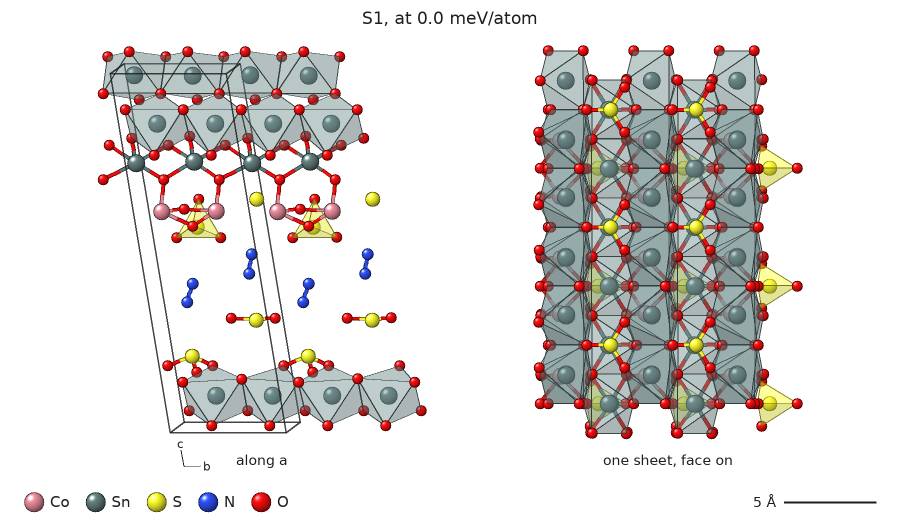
S1, at 0.0 meV/atom, seen along a (left) and as one sheet, face on (right), with its conventional cell outlined. Polyhedra are drawn round Sn and S where four to nine neighbours enclose it.

S2, with 42 atoms in the cell that was calculated:
P1; a 4.655, b 6.398, c 19.829, α 99.1, β 90.6, γ 90.0
Co 0.374 0.510 0.391
Co 0.374 0.982 0.391
Sn 0.795 0.566 0.024
Sn 0.300 0.876 0.145
Sn 0.804 0.186 0.269
Sn 0.288 0.748 0.901
Sn 0.790 0.065 0.022
Sn 0.300 0.373 0.145
Sn 0.792 0.683 0.264
Sn 0.288 0.264 0.901
S 0.063 0.238 0.376
S 0.943 0.419 0.722
S 0.934 0.774 0.450
S 0.765 0.959 0.805
N 0.541 0.300 0.516
N 0.598 0.335 0.571
N 0.526 0.883 0.653
N 0.548 0.845 0.597
O 0.501 0.529 0.949
O 0.988 0.793 0.977
O 0.594 0.840 0.068
O 0.511 0.645 0.185
O 0.595 0.465 0.309
O 0.017 0.418 0.224
O 0.031 0.600 0.482
O 0.595 0.945 0.309
O 0.090 0.604 0.708
O 0.604 0.777 0.827
O 0.988 0.293 0.977
O 0.127 0.481 0.851
O 0.594 0.335 0.068
O 0.097 0.603 0.099
O 0.093 0.103 0.100
O 0.510 0.147 0.190
O 0.031 0.979 0.482
O 0.017 0.909 0.224
O 0.614 0.768 0.438
O 0.067 0.738 0.376
O 0.090 0.220 0.707
O 0.604 0.163 0.827
O 0.470 0.029 0.948
O 0.045 0.984 0.857
Co has 3 O at 1.92–2.10 Å; Sn has 5 or 6 O at 1.98–2.17 Å; S has 0 to 4 O at 1.43–1.66 Å; N–N contacts of 1.10 Å.
Volume 13.88 Å³/atom. Energy 0.0 meV/atom.
By those neighbours, the Co polyhedra share edges with one another and form isolated groups; the Sn polyhedra share corners and edges with one another and form sheets; no two S share an anion. All the bonds between cations and anions together form isolated groups and sheets.

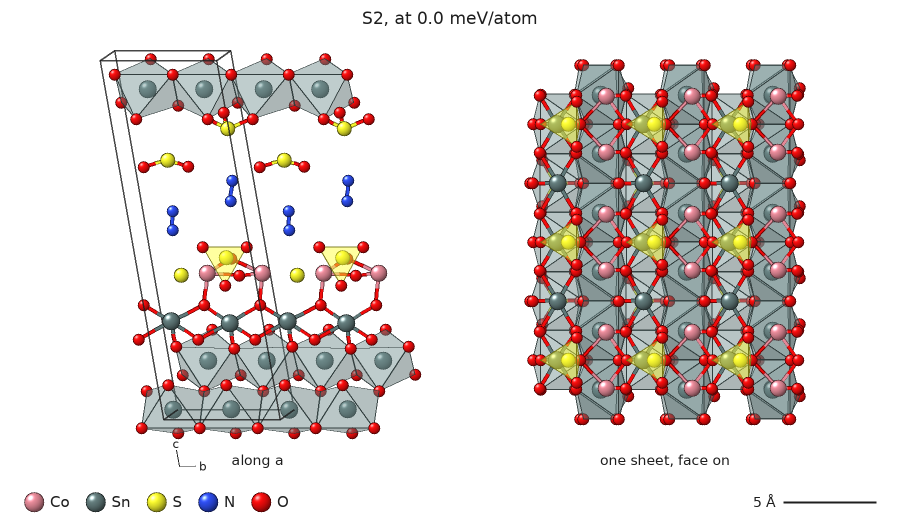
S2, at 0.0 meV/atom, seen along a (left) and as one sheet, face on (right), with its conventional cell outlined. Polyhedra are drawn round Sn and S where four to nine neighbours enclose it.

S3, with 42 atoms in the cell that was calculated:
P1; a 4.655, b 6.393, c 19.848, α 99.0, β 91.9, γ 90.0
Co 0.778 0.207 0.613
Co 0.779 0.679 0.613
Sn 0.395 0.622 0.979
Sn 0.878 0.815 0.859
Sn 0.374 0.505 0.740
Sn 0.914 0.925 0.102
Sn 0.400 0.123 0.982
Sn 0.878 0.312 0.859
Sn 0.361 0.003 0.734
Sn 0.914 0.440 0.102
S 0.091 0.951 0.627
S 0.008 0.772 0.287
S 0.213 0.415 0.553
S 0.449 0.229 0.199
N 0.612 0.888 0.488
N 0.621 0.850 0.433
N 0.680 0.300 0.355
N 0.595 0.343 0.406
O 0.698 0.659 0.055
O 0.207 0.896 0.027
O 0.591 0.853 0.935
O 0.663 0.544 0.818
O 0.566 0.723 0.695
O 0.153 0.770 0.780
O 0.535 0.420 0.565
O 0.566 0.244 0.695
O 0.171 0.966 0.298
O 0.608 0.025 0.177
O 0.207 0.395 0.027
O 0.076 0.707 0.154
O 0.591 0.348 0.935
O 0.086 0.586 0.904
O 0.090 0.085 0.904
O 0.663 0.041 0.813
O 0.114 0.209 0.521
O 0.153 0.280 0.780
O 0.114 0.589 0.521
O 0.088 0.450 0.627
O 0.156 0.582 0.297
O 0.608 0.412 0.177
O 0.729 0.160 0.056
O 0.163 0.204 0.146
Co has 3 O at 1.92–2.10 Å; Sn has 5 or 6 O at 1.98–2.17 Å; S has 0 to 4 O at 1.43–1.66 Å; N–N contacts of 1.10 Å.
Volume 13.88 Å³/atom. Energy 0.0 meV/atom.
By those neighbours, the Co polyhedra share edges with one another and form isolated groups; the Sn polyhedra share corners and edges with one another and form sheets; no two S share an anion. All the bonds between cations and anions together form isolated groups and sheets.

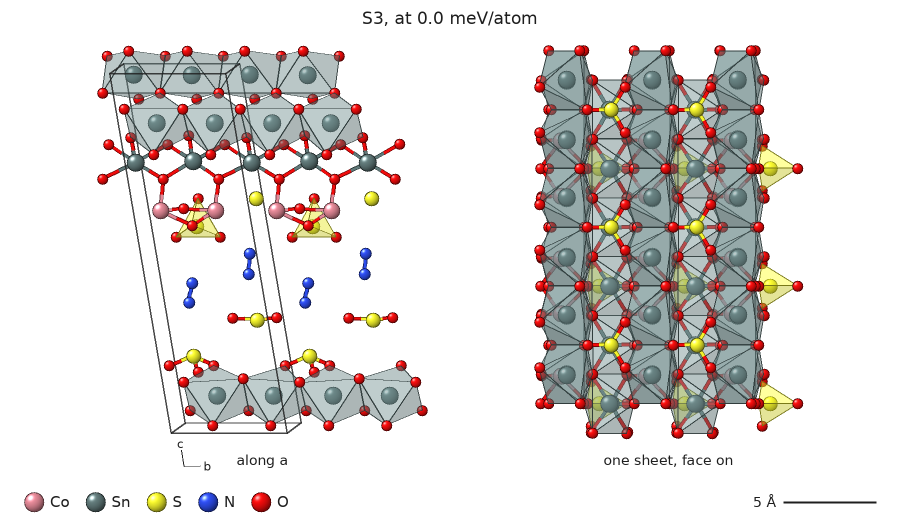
S3, at 0.0 meV/atom, seen along a (left) and as one sheet, face on (right), with its conventional cell outlined. Polyhedra are drawn round Sn and S where four to nine neighbours enclose it.

S4, with 42 atoms in the cell that was calculated:
P1; a 4.658, b 6.394, c 19.480, α 89.5, β 87.6, γ 89.9
Co 0.768 0.706 0.390
Co 0.773 0.234 0.387
Sn 0.405 0.478 0.018
Sn 0.878 0.225 0.141
Sn 0.369 0.472 0.260
Sn 0.922 0.224 0.896
Sn 0.398 0.978 0.019
Sn 0.878 0.725 0.141
Sn 0.358 0.971 0.266
Sn 0.922 0.739 0.896
S 0.084 0.969 0.373
S 0.021 0.987 0.710
S 0.202 0.465 0.448
S 0.460 0.484 0.798
N 0.598 0.930 0.509
N 0.596 0.975 0.563
N 0.697 0.507 0.641
N 0.587 0.456 0.595
O 0.735 0.480 0.943
O 0.213 0.229 0.971
O 0.593 0.227 0.064
O 0.663 0.474 0.182
O 0.561 0.231 0.305
O 0.151 0.228 0.220
O 0.524 0.465 0.436
O 0.560 0.710 0.306
O 0.200 0.807 0.699
O 0.618 0.290 0.821
O 0.213 0.729 0.971
O 0.172 0.483 0.851
O 0.594 0.727 0.064
O 0.090 0.476 0.094
O 0.088 0.976 0.096
O 0.662 0.974 0.186
O 0.102 0.654 0.480
O 0.151 0.718 0.220
O 0.100 0.275 0.480
O 0.080 0.470 0.373
O 0.152 0.189 0.701
O 0.618 0.676 0.821
O 0.704 0.980 0.943
O 0.085 0.982 0.844
Co has 3 O at 1.92–2.11 Å; Sn has 5 or 6 O at 1.98–2.18 Å; S has 0 to 4 O at 1.43–1.66 Å; N–N contacts of 1.10 Å.
Volume 13.80 Å³/atom. Energy +0.2 meV/atom.
By those neighbours, the Co polyhedra share edges with one another and form isolated groups; the Sn polyhedra share corners and edges with one another and form sheets; no two S share an anion. All the bonds between cations and anions together form isolated groups and sheets.

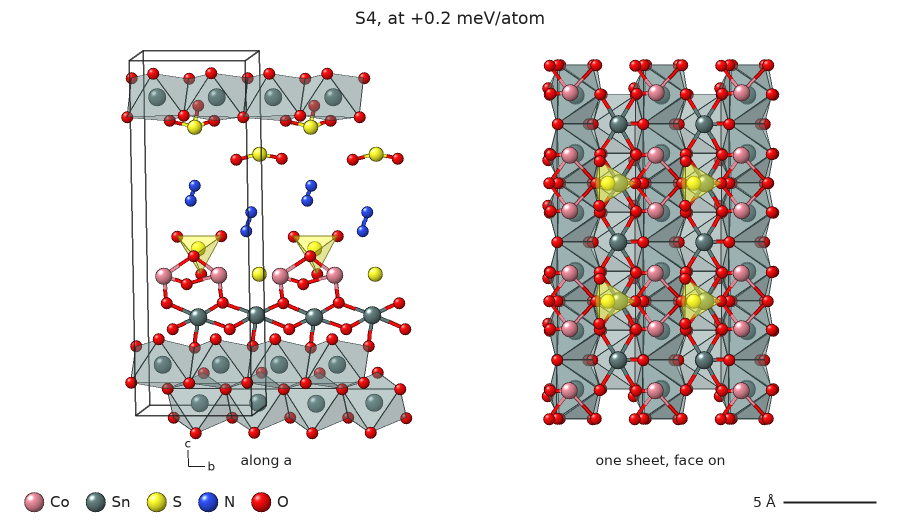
S4, at +0.2 meV/atom, seen along a (left) and as one sheet, face on (right), with its conventional cell outlined. Polyhedra are drawn round Sn and S where four to nine neighbours enclose it.

S5, with 42 atoms in the cell that was calculated:
P1; a 4.657, b 6.395, c 20.033, α 98.9, β 93.9, γ 90.0
Co 0.602 0.202 0.608
Co 0.604 0.675 0.609
Sn 0.275 0.616 0.973
Sn 0.741 0.809 0.853
Sn 0.220 0.501 0.736
Sn 0.813 0.918 0.095
Sn 0.281 0.117 0.975
Sn 0.741 0.306 0.853
Sn 0.206 0.998 0.730
Sn 0.813 0.432 0.095
S 0.919 0.947 0.624
S 0.162 0.761 0.273
S 0.026 0.412 0.551
S 0.361 0.221 0.191
N 0.322 0.854 0.438
N 0.398 0.896 0.491
N 0.559 0.405 0.376
N 0.565 0.232 0.374
O 0.588 0.652 0.048
O 0.094 0.889 0.020
O 0.466 0.846 0.929
O 0.522 0.538 0.813
O 0.404 0.719 0.691
O 0.006 0.765 0.775
O 0.349 0.417 0.561
O 0.404 0.239 0.690
O 0.013 0.958 0.282
O 0.514 0.017 0.168
O 0.094 0.388 0.020
O 0.989 0.699 0.144
O 0.466 0.343 0.929
O 0.956 0.580 0.899
O 0.960 0.079 0.898
O 0.521 0.036 0.808
O 0.919 0.207 0.519
O 0.006 0.275 0.775
O 0.919 0.586 0.519
O 0.915 0.447 0.624
O 0.009 0.574 0.282
O 0.065 0.196 0.140
O 0.621 0.153 0.049
O 0.514 0.404 0.168
Co has 3 O at 1.92–2.11 Å; Sn has 5 or 6 O at 1.98–2.17 Å; S has 0 to 4 O at 1.44–1.66 Å; N–N contacts of 1.10 Å.
Volume 14.00 Å³/atom. Energy +0.6 meV/atom.
By those neighbours, the Co polyhedra share edges with one another and form isolated groups; the Sn polyhedra share corners and edges with one another and form sheets; no two S share an anion. All the bonds between cations and anions together form isolated groups and sheets.

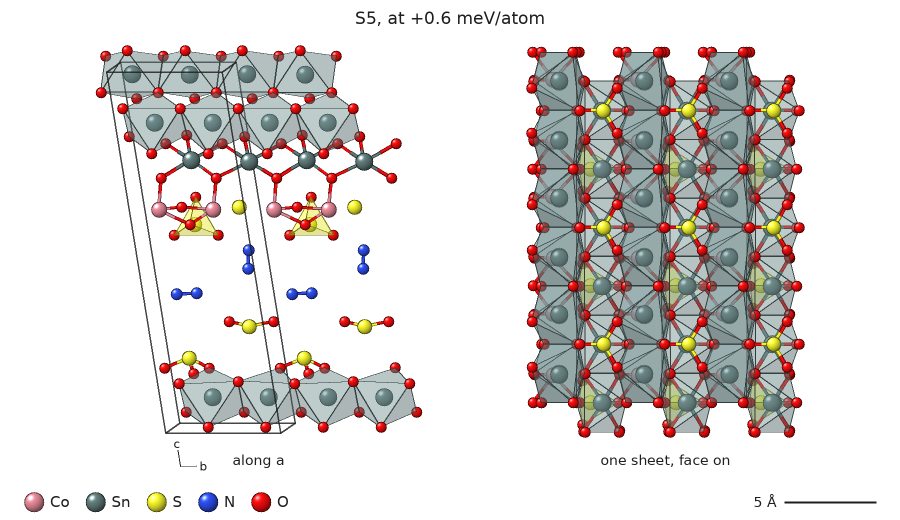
S5, at +0.6 meV/atom, seen along a (left) and as one sheet, face on (right), with its conventional cell outlined. Polyhedra are drawn round Sn and S where four to nine neighbours enclose it.

S6, with 42 atoms in the cell that was calculated:
P1; a 4.639, b 6.368, c 20.484, α 81.1, β 88.5, γ 90.0
Co 0.757 0.412 0.380
Co 0.758 0.936 0.380
Sn 0.360 0.350 0.025
Sn 0.846 0.040 0.142
Sn 0.347 0.236 0.255
Sn 0.876 0.168 0.905
Sn 0.366 0.852 0.022
Sn 0.846 0.545 0.142
Sn 0.334 0.731 0.264
Sn 0.876 0.652 0.905
S 0.077 0.678 0.371
S 0.187 0.499 0.726
S 0.247 0.142 0.445
S 0.408 0.957 0.811
N 0.882 0.599 0.528
N 0.028 0.579 0.570
N 0.544 0.968 0.618
N 0.541 0.140 0.618
O 0.657 0.387 0.950
O 0.168 0.123 0.979
O 0.562 0.077 0.066
O 0.628 0.274 0.179
O 0.546 0.978 0.299
O 0.119 0.007 0.220
O 0.431 0.330 0.442
O 0.546 0.451 0.299
O 0.031 0.309 0.721
O 0.565 0.140 0.833
O 0.168 0.624 0.979
O 0.046 0.434 0.857
O 0.562 0.582 0.066
O 0.058 0.314 0.098
O 0.060 0.814 0.098
O 0.628 0.771 0.185
O 0.040 0.115 0.498
O 0.119 0.501 0.220
O 0.432 0.956 0.442
O 0.065 0.175 0.379
O 0.030 0.695 0.721
O 0.565 0.751 0.833
O 0.689 0.888 0.949
O 0.122 0.931 0.861
Co has 3 O at 1.93–2.08 Å; Sn has 5 or 6 O at 1.98–2.17 Å; S has 0 to 4 O at 1.42–1.65 Å; N–N contacts of 1.10 Å.
Volume 14.23 Å³/atom. Energy +0.9 meV/atom.
By those neighbours, the Co polyhedra share corners with one another and form isolated groups; the Sn polyhedra share corners and edges with one another and form sheets; no two S share an anion. All the bonds between cations and anions together form isolated groups and sheets.

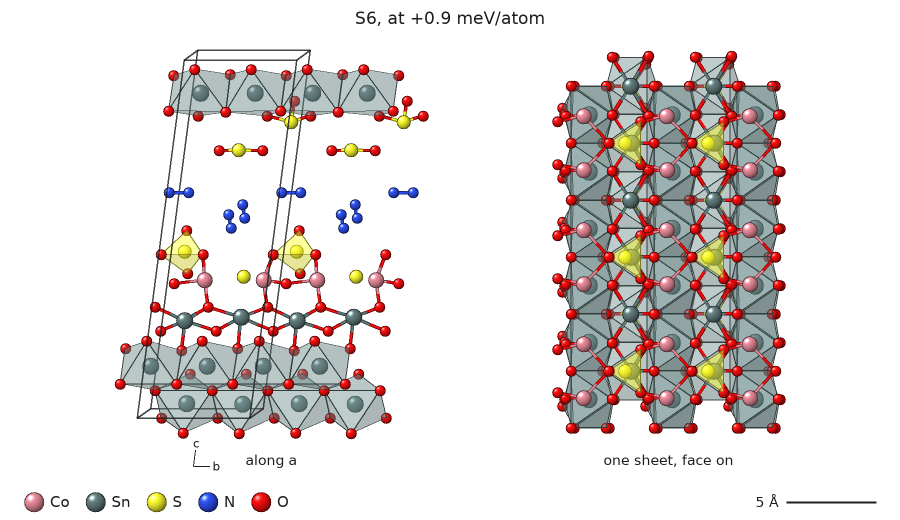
S6, at +0.9 meV/atom, seen along a (left) and as one sheet, face on (right), with its conventional cell outlined. Polyhedra are drawn round Sn and S where four to nine neighbours enclose it.

S7, with 42 atoms in the cell that was calculated:
P1; a 4.655, b 6.391, c 20.352, α 81.2, β 86.3, γ 90.0
Co 0.087 0.213 0.390
Co 0.087 0.685 0.389
Sn 0.622 0.624 0.031
Sn 0.089 0.819 0.149
Sn 0.543 0.510 0.265
Sn 0.154 0.925 0.911
Sn 0.617 0.125 0.029
Sn 0.089 0.315 0.149
Sn 0.554 0.008 0.270
Sn 0.154 0.440 0.911
S 0.780 0.957 0.375
S 0.156 0.772 0.731
S 0.631 0.422 0.447
S 0.659 0.229 0.816
N 0.209 0.892 0.510
N 0.214 0.863 0.565
N 0.527 0.409 0.634
N 0.540 0.237 0.634
O 0.350 0.660 0.958
O 0.829 0.897 0.984
O 0.407 0.855 0.074
O 0.286 0.548 0.188
O 0.333 0.728 0.309
O 0.780 0.775 0.226
O 0.313 0.427 0.437
O 0.333 0.249 0.309
O 0.011 0.971 0.724
O 0.492 0.025 0.838
O 0.829 0.397 0.984
O 0.014 0.707 0.861
O 0.407 0.351 0.074
O 0.899 0.589 0.104
O 0.896 0.088 0.105
O 0.283 0.045 0.193
O 0.719 0.217 0.478
O 0.780 0.284 0.226
O 0.719 0.596 0.478
O 0.784 0.457 0.375
O 0.995 0.588 0.722
O 0.491 0.411 0.838
O 0.319 0.161 0.956
O 0.924 0.204 0.867
Co has 3 O at 1.92–2.10 Å; Sn has 5 or 6 O at 1.98–2.18 Å; S has 0 to 4 O at 1.43–1.66 Å; N–N contacts of 1.10 Å.
Volume 14.22 Å³/atom. Energy +1.0 meV/atom.
By those neighbours, the Co polyhedra share edges with one another and form isolated groups; the Sn polyhedra share corners and edges with one another and form sheets; no two S share an anion. All the bonds between cations and anions together form isolated groups and sheets.

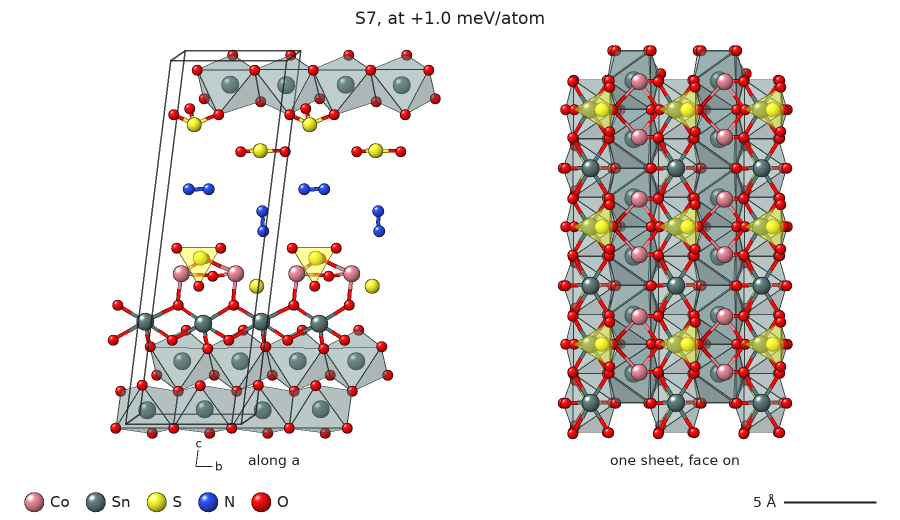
S7, at +1.0 meV/atom, seen along a (left) and as one sheet, face on (right), with its conventional cell outlined. Polyhedra are drawn round Sn and S where four to nine neighbours enclose it.

S8, with 42 atoms in the cell that was calculated:
P1; a 4.656, b 6.391, c 20.265, α 81.1, β 86.9, γ 90.0
Co 0.114 0.206 0.392
Co 0.112 0.679 0.390
Sn 0.630 0.619 0.031
Sn 0.103 0.813 0.149
Sn 0.563 0.504 0.265
Sn 0.156 0.921 0.911
Sn 0.626 0.120 0.029
Sn 0.103 0.310 0.149
Sn 0.574 0.002 0.271
Sn 0.156 0.436 0.911
S 0.805 0.951 0.376
S 0.151 0.767 0.730
S 0.660 0.416 0.448
S 0.657 0.225 0.815
N 0.238 0.910 0.510
N 0.236 0.860 0.564
N 0.516 0.406 0.633
N 0.532 0.234 0.634
O 0.355 0.655 0.957
O 0.836 0.892 0.984
O 0.418 0.850 0.075
O 0.302 0.542 0.189
O 0.355 0.723 0.310
O 0.798 0.769 0.227
O 0.341 0.422 0.438
O 0.355 0.243 0.310
O 0.004 0.966 0.722
O 0.491 0.021 0.838
O 0.836 0.392 0.984
O 0.014 0.703 0.861
O 0.418 0.346 0.074
O 0.912 0.583 0.105
O 0.908 0.083 0.105
O 0.300 0.040 0.194
O 0.748 0.211 0.480
O 0.798 0.278 0.226
O 0.750 0.590 0.479
O 0.809 0.450 0.376
O 0.990 0.582 0.722
O 0.490 0.407 0.838
O 0.324 0.156 0.956
O 0.925 0.200 0.867
Co has 3 O at 1.92–2.11 Å; Sn has 5 or 6 O at 1.98–2.18 Å; S has 0 to 4 O at 1.43–1.66 Å; N–N contacts of 1.10 Å.
Volume 14.16 Å³/atom. Energy +1.0 meV/atom.
By those neighbours, the Co polyhedra share edges with one another and form isolated groups; the Sn polyhedra share corners and edges with one another and form sheets; no two S share an anion. All the bonds between cations and anions together form isolated groups and sheets.

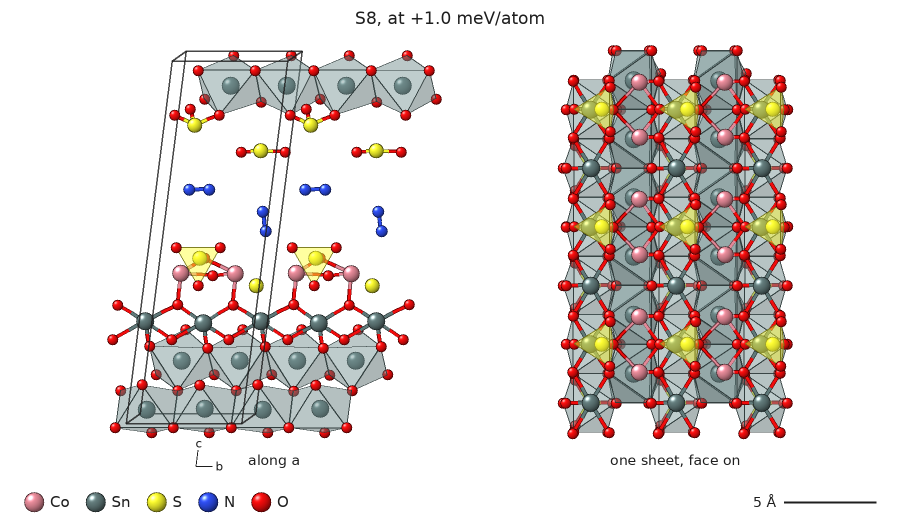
S8, at +1.0 meV/atom, seen along a (left) and as one sheet, face on (right), with its conventional cell outlined. Polyhedra are drawn round Sn and S where four to nine neighbours enclose it.

S9, with 42 atoms in the cell that was calculated:
P1; a 4.658, b 6.395, c 20.037, α 81.0, β 88.0, γ 89.9
Co 0.151 0.208 0.392
Co 0.147 0.683 0.388
Sn 0.636 0.626 0.026
Sn 0.118 0.819 0.146
Sn 0.588 0.509 0.263
Sn 0.152 0.928 0.905
Sn 0.631 0.127 0.024
Sn 0.118 0.316 0.145
Sn 0.599 0.007 0.269
Sn 0.151 0.443 0.905
S 0.840 0.955 0.374
S 0.881 0.769 0.726
S 0.701 0.421 0.448
S 0.645 0.233 0.809
N 0.281 0.934 0.507
N 0.274 0.855 0.560
N 0.552 0.409 0.632
N 0.527 0.241 0.627
O 0.356 0.663 0.951
O 0.837 0.900 0.979
O 0.426 0.856 0.070
O 0.320 0.547 0.186
O 0.384 0.728 0.308
O 0.820 0.774 0.224
O 0.382 0.428 0.437
O 0.384 0.248 0.309
O 0.029 0.969 0.716
O 0.482 0.028 0.831
O 0.837 0.398 0.979
O 0.997 0.710 0.855
O 0.426 0.353 0.070
O 0.923 0.590 0.100
O 0.919 0.089 0.101
O 0.319 0.045 0.191
O 0.791 0.216 0.479
O 0.819 0.284 0.224
O 0.795 0.595 0.479
O 0.844 0.454 0.374
O 0.044 0.584 0.718
O 0.483 0.415 0.832
O 0.323 0.163 0.950
O 0.919 0.208 0.860
Co has 3 O at 1.91–2.12 Å; Sn has 5 or 6 O at 1.98–2.18 Å; S has 0 to 4 O at 1.43–1.66 Å; N–N contacts of 1.10 Å.
Volume 14.03 Å³/atom. Energy +1.1 meV/atom.
By those neighbours, the Co polyhedra share edges with one another and form isolated groups; the Sn polyhedra share corners and edges with one another and form sheets; no two S share an anion. All the bonds between cations and anions together form isolated groups and sheets.

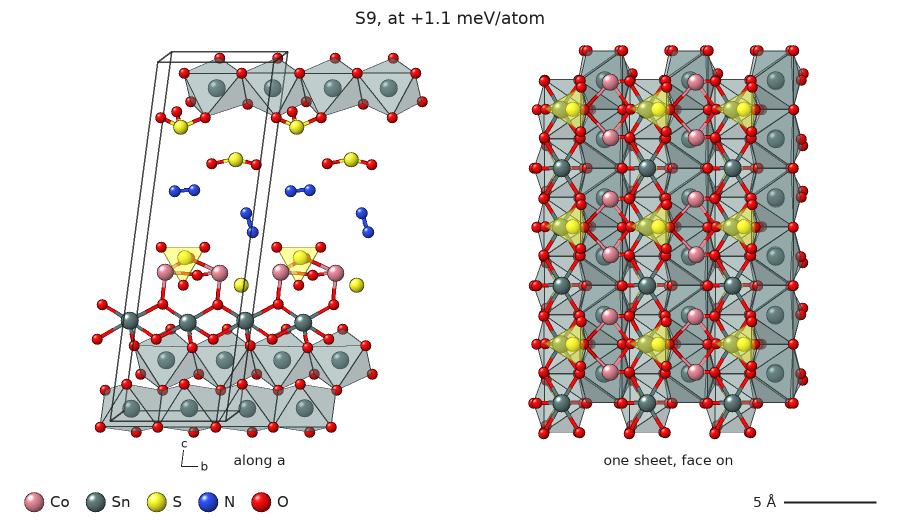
S9, at +1.1 meV/atom, seen along a (left) and as one sheet, face on (right), with its conventional cell outlined. Polyhedra are drawn round Sn and S where four to nine neighbours enclose it.

S10, with 42 atoms in the cell that was calculated:
P1; a 4.654, b 6.392, c 20.335, α 81.1, β 86.0, γ 90.0
Co 0.897 0.583 0.614
Co 0.897 0.055 0.614
Sn 0.352 0.642 0.973
Sn 0.889 0.952 0.855
Sn 0.437 0.757 0.739
Sn 0.818 0.825 0.093
Sn 0.357 0.141 0.975
Sn 0.889 0.448 0.855
Sn 0.426 0.260 0.734
Sn 0.818 0.340 0.093
S 0.203 0.312 0.629
S 0.061 0.496 0.270
S 0.355 0.847 0.557
S 0.310 0.036 0.188
N 0.802 0.409 0.437
N 0.784 0.381 0.492
N 0.388 0.031 0.369
N 0.385 0.859 0.369
O 0.621 0.605 0.047
O 0.143 0.870 0.020
O 0.569 0.915 0.930
O 0.693 0.720 0.816
O 0.649 0.019 0.695
O 0.199 0.983 0.778
O 0.673 0.842 0.567
O 0.648 0.539 0.695
O 0.902 0.684 0.278
O 0.476 0.854 0.166
O 0.143 0.368 0.020
O 0.966 0.559 0.142
O 0.569 0.411 0.930
O 0.078 0.678 0.900
O 0.081 0.178 0.899
O 0.695 0.222 0.811
O 0.269 0.673 0.526
O 0.199 0.493 0.778
O 0.269 0.052 0.526
O 0.200 0.811 0.629
O 0.904 0.300 0.278
O 0.476 0.241 0.166
O 0.653 0.105 0.048
O 0.044 0.061 0.137
Co has 3 O at 1.92–2.10 Å; Sn has 5 or 6 O at 1.98–2.17 Å; S has 0 to 4 O at 1.44–1.66 Å; N–N contacts of 1.10 Å.
Volume 14.19 Å³/atom. Energy +1.2 meV/atom.
By those neighbours, the Co polyhedra share edges with one another and form isolated groups; the Sn polyhedra share corners and edges with one another and form sheets; no two S share an anion. All the bonds between cations and anions together form isolated groups and sheets.

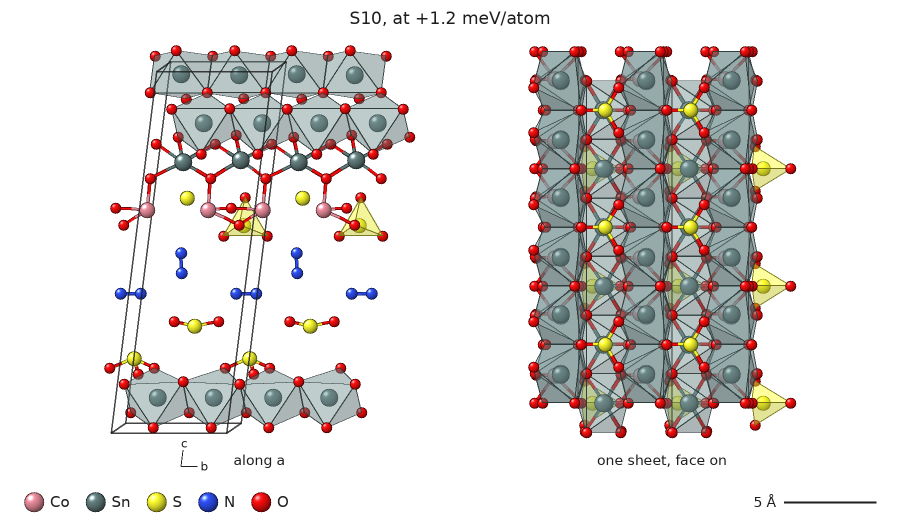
S10, at +1.2 meV/atom, seen along a (left) and as one sheet, face on (right), with its conventional cell outlined. Polyhedra are drawn round Sn and S where four to nine neighbours enclose it.

S11, with 42 atoms in the cell that was calculated:
P1; a 4.663, b 6.367, c 19.839, α 99.2, β 91.7, γ 90.0
Co 0.177 0.399 0.616
Co 0.177 0.936 0.617
Sn 0.680 0.347 0.978
Sn 0.165 0.035 0.857
Sn 0.637 0.229 0.740
Sn 0.195 0.165 0.101
Sn 0.676 0.849 0.980
Sn 0.165 0.540 0.857
Sn 0.645 0.725 0.731
Sn 0.195 0.652 0.101
S 0.872 0.669 0.619
S 0.126 0.496 0.278
S 0.671 0.135 0.551
S 0.683 0.957 0.198
N 0.804 0.580 0.444
N 0.592 0.566 0.418
N 0.433 0.028 0.341
N 0.382 0.055 0.396
O 0.397 0.385 0.053
O 0.883 0.121 0.025
O 0.471 0.073 0.934
O 0.372 0.268 0.818
O 0.420 0.970 0.697
O 0.874 0.000 0.776
O 0.488 0.322 0.552
O 0.420 0.446 0.697
O 0.970 0.308 0.286
O 0.518 0.139 0.174
O 0.883 0.621 0.025
O 0.043 0.434 0.151
O 0.471 0.578 0.934
O 0.964 0.309 0.901
O 0.963 0.810 0.902
O 0.371 0.765 0.812
O 0.880 0.110 0.500
O 0.873 0.494 0.776
O 0.488 0.949 0.552
O 0.859 0.171 0.622
O 0.970 0.693 0.286
O 0.519 0.751 0.174
O 0.367 0.885 0.054
O 0.953 0.930 0.144
Co has 3 O at 1.91–2.10 Å; Sn has 5 or 6 O at 1.98–2.17 Å; S has 0 to 4 O at 1.42–1.67 Å; N–N contacts of 1.10 Å.
Volume 13.84 Å³/atom. Energy +1.2 meV/atom.
By those neighbours, the Co polyhedra share corners with one another and form isolated groups; the Sn polyhedra share corners and edges with one another and form sheets; no two S share an anion. All the bonds between cations and anions together form isolated groups and sheets.

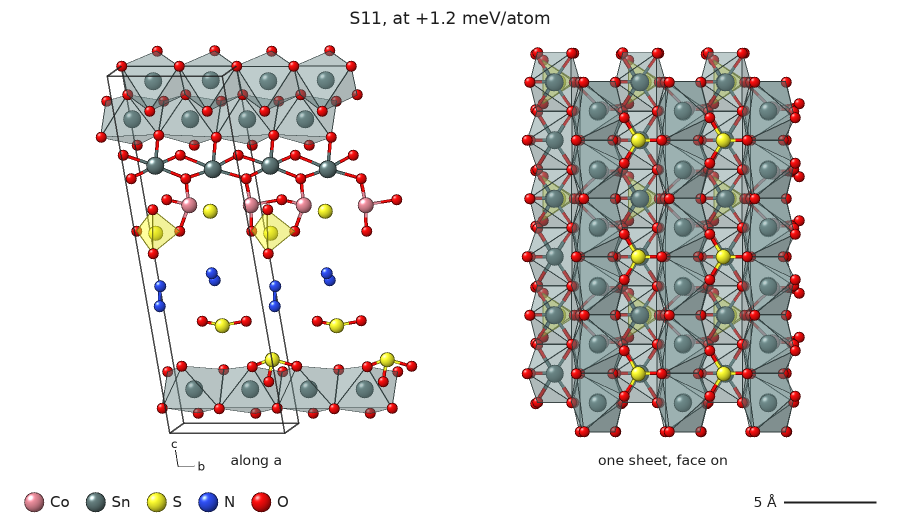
S11, at +1.2 meV/atom, seen along a (left) and as one sheet, face on (right), with its conventional cell outlined. Polyhedra are drawn round Sn and S where four to nine neighbours enclose it.

S12, with 42 atoms in the cell that was calculated:
P1; a 4.657, b 6.393, c 20.187, α 81.0, β 86.9, γ 89.9
Co 0.117 0.196 0.387
Co 0.114 0.670 0.385
Sn 0.634 0.612 0.024
Sn 0.106 0.806 0.143
Sn 0.566 0.496 0.260
Sn 0.161 0.914 0.904
Sn 0.629 0.113 0.022
Sn 0.106 0.303 0.143
Sn 0.576 0.994 0.265
Sn 0.160 0.429 0.904
S 0.808 0.943 0.370
S 0.906 0.757 0.726
S 0.662 0.409 0.443
S 0.663 0.218 0.808
N 0.232 0.844 0.558
N 0.240 0.914 0.505
N 0.578 0.395 0.630
N 0.566 0.225 0.627
O 0.360 0.649 0.950
O 0.840 0.886 0.978
O 0.421 0.843 0.068
O 0.304 0.534 0.183
O 0.357 0.715 0.304
O 0.801 0.761 0.221
O 0.344 0.415 0.433
O 0.357 0.235 0.305
O 0.061 0.954 0.717
O 0.498 0.014 0.831
O 0.840 0.385 0.978
O 0.010 0.696 0.855
O 0.421 0.339 0.068
O 0.915 0.576 0.098
O 0.911 0.076 0.099
O 0.303 0.032 0.188
O 0.750 0.204 0.475
O 0.800 0.271 0.221
O 0.752 0.582 0.474
O 0.812 0.442 0.370
O 0.066 0.569 0.718
O 0.498 0.401 0.831
O 0.328 0.149 0.949
O 0.932 0.194 0.859
Co has 3 O at 1.91–2.12 Å; Sn has 5 or 6 O at 1.98–2.17 Å; S has 0 to 4 O at 1.44–1.66 Å; N–N contacts of 1.10 Å.
Volume 14.12 Å³/atom. Energy +1.2 meV/atom.
By those neighbours, the Co polyhedra share edges with one another and form isolated groups; the Sn polyhedra share corners and edges with one another and form sheets; no two S share an anion. All the bonds between cations and anions together form isolated groups and sheets.

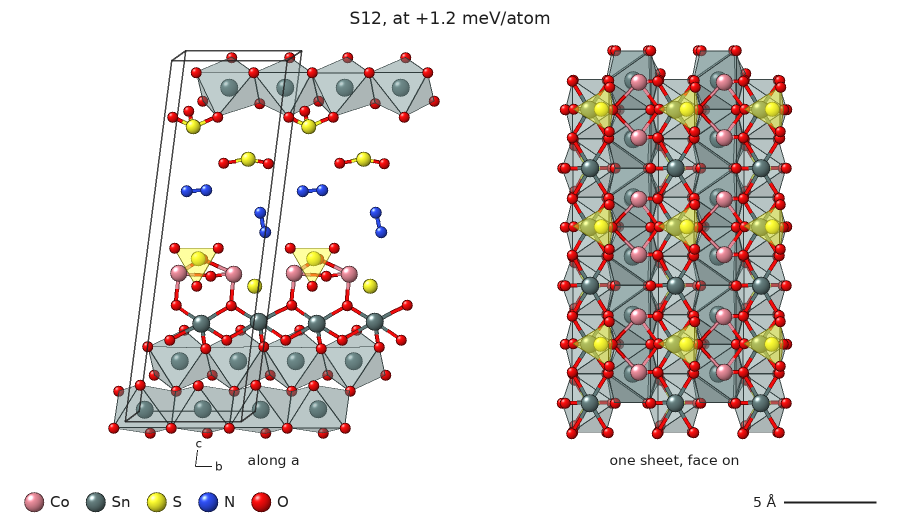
S12, at +1.2 meV/atom, seen along a (left) and as one sheet, face on (right), with its conventional cell outlined. Polyhedra are drawn round Sn and S where four to nine neighbours enclose it.

S13, with 42 atoms in the cell that was calculated:
P1; a 4.661, b 6.393, c 19.716, α 89.1, β 86.5, γ 89.8
Co 0.465 0.065 0.611
Co 0.468 0.593 0.610
Sn 0.808 0.312 0.976
Sn 0.338 0.068 0.856
Sn 0.869 0.325 0.732
Sn 0.273 0.064 0.098
Sn 0.801 0.813 0.977
Sn 0.338 0.568 0.856
Sn 0.857 0.824 0.737
Sn 0.275 0.549 0.097
S 0.152 0.330 0.626
S 0.067 0.300 0.286
S 0.041 0.835 0.552
S 0.728 0.798 0.194
N 0.665 0.359 0.490
N 0.742 0.334 0.437
N 0.509 0.817 0.361
N 0.640 0.839 0.405
O 0.495 0.308 0.051
O 0.989 0.060 0.023
O 0.617 0.065 0.931
O 0.558 0.320 0.811
O 0.670 0.067 0.693
O 0.072 0.067 0.777
O 0.145 0.026 0.521
O 0.670 0.587 0.692
O 0.028 0.078 0.285
O 0.573 0.993 0.172
O 0.989 0.560 0.023
O 0.107 0.306 0.149
O 0.616 0.565 0.932
O 0.125 0.316 0.900
O 0.122 0.816 0.902
O 0.556 0.820 0.815
O 0.146 0.647 0.520
O 0.071 0.577 0.777
O 0.718 0.834 0.563
O 0.156 0.830 0.626
O 0.341 0.375 0.304
O 0.575 0.607 0.170
O 0.464 0.809 0.051
O 0.023 0.804 0.142
Co has 3 O at 1.92–2.11 Å; Sn has 5 or 6 O at 1.98–2.18 Å; S has 0 to 4 O at 1.43–1.66 Å; N–N contacts of 1.10 Å.
Volume 13.96 Å³/atom. Energy +1.3 meV/atom.
By those neighbours, the Co polyhedra share edges with one another and form isolated groups; the Sn polyhedra share corners and edges with one another and form sheets; no two S share an anion. All the bonds between cations and anions together form isolated groups and sheets.

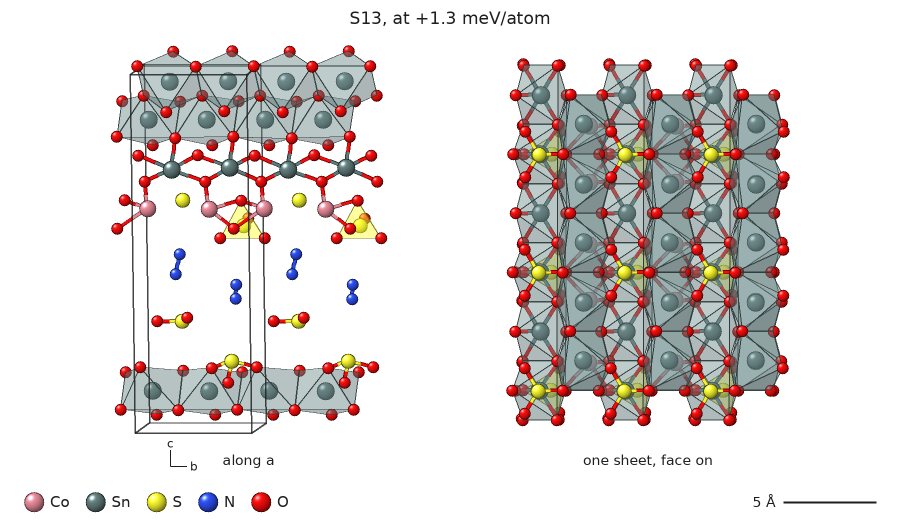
S13, at +1.3 meV/atom, seen along a (left) and as one sheet, face on (right), with its conventional cell outlined. Polyhedra are drawn round Sn and S where four to nine neighbours enclose it.

S14, with 42 atoms in the cell that was calculated:
P1; a 4.642, b 6.365, c 20.625, α 98.9, β 93.1, γ 90.0
Co 0.947 0.203 0.622
Co 0.947 0.677 0.623
Sn 0.590 0.616 0.974
Sn 0.060 0.810 0.858
Sn 0.548 0.501 0.745
Sn 0.119 0.918 0.093
Sn 0.594 0.117 0.977
Sn 0.060 0.305 0.858
Sn 0.534 0.997 0.736
Sn 0.119 0.433 0.093
S 0.266 0.944 0.630
S 0.215 0.764 0.270
S 0.428 0.408 0.558
S 0.664 0.222 0.187
N 0.993 0.868 0.475
N 0.042 0.841 0.423
N 0.841 0.305 0.353
N 0.726 0.330 0.398
O 0.897 0.653 0.048
O 0.404 0.889 0.021
O 0.785 0.848 0.933
O 0.838 0.539 0.821
O 0.744 0.717 0.703
O 0.324 0.766 0.781
O 0.612 0.222 0.561
O 0.744 0.243 0.703
O 0.373 0.961 0.278
O 0.822 0.017 0.166
O 0.404 0.389 0.021
O 0.287 0.700 0.143
O 0.785 0.343 0.933
O 0.277 0.579 0.901
O 0.279 0.080 0.902
O 0.837 0.036 0.815
O 0.208 0.383 0.507
O 0.324 0.272 0.781
O 0.612 0.597 0.561
O 0.257 0.441 0.625
O 0.374 0.576 0.278
O 0.822 0.406 0.166
O 0.928 0.153 0.050
O 0.375 0.197 0.136
Co has 3 O at 1.93–2.09 Å; Sn has 5 or 6 O at 1.98–2.18 Å; S has 0 to 4 O at 1.42–1.66 Å; N–N contacts of 1.10 Å.
Volume 14.32 Å³/atom. Energy +1.3 meV/atom.
By those neighbours, the Co polyhedra share corners with one another and form isolated groups; the Sn polyhedra share corners and edges with one another and form sheets; no two S share an anion. All the bonds between cations and anions together form isolated groups and sheets.

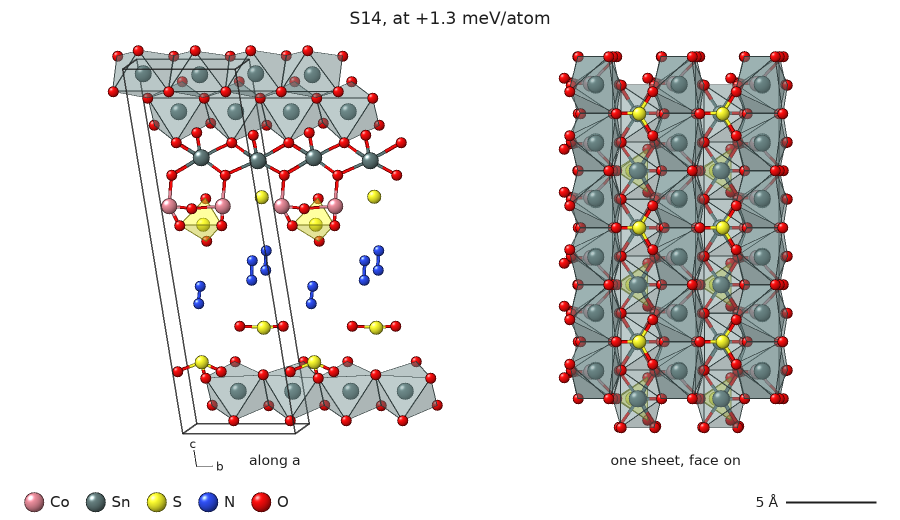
S14, at +1.3 meV/atom, seen along a (left) and as one sheet, face on (right), with its conventional cell outlined. Polyhedra are drawn round Sn and S where four to nine neighbours enclose it.

S15, with 42 atoms in the cell that was calculated:
P1; a 4.642, b 6.365, c 20.605, α 81.4, β 86.9, γ 90.0
Co 0.255 0.789 0.625
Co 0.254 0.315 0.626
Sn 0.612 0.380 0.978
Sn 0.141 0.184 0.861
Sn 0.653 0.492 0.749
Sn 0.082 0.080 0.097
Sn 0.607 0.879 0.980
Sn 0.140 0.689 0.861
Sn 0.667 0.996 0.739
Sn 0.082 0.565 0.097
S 0.935 0.048 0.633
S 0.984 0.237 0.273
S 0.773 0.583 0.561
S 0.538 0.776 0.191
N 0.205 0.122 0.478
N 0.157 0.154 0.426
N 0.351 0.709 0.356
N 0.470 0.648 0.399
O 0.304 0.345 0.051
O 0.798 0.108 0.024
O 0.416 0.148 0.936
O 0.363 0.455 0.825
O 0.457 0.276 0.706
O 0.876 0.228 0.784
O 0.589 0.769 0.563
O 0.457 0.750 0.706
O 0.803 0.051 0.283
O 0.379 0.981 0.169
O 0.798 0.608 0.024
O 0.915 0.298 0.146
O 0.416 0.653 0.936
O 0.924 0.416 0.905
O 0.922 0.916 0.905
O 0.364 0.958 0.818
O 0.991 0.608 0.509
O 0.876 0.721 0.784
O 0.589 0.394 0.564
O 0.945 0.551 0.628
O 0.850 0.436 0.280
O 0.381 0.593 0.169
O 0.274 0.844 0.053
O 0.827 0.802 0.139
Co has 3 O at 1.93–2.08 Å; Sn has 5 or 6 O at 1.98–2.18 Å; S has 0 to 4 O at 1.42–1.66 Å; N–N contacts of 1.10 Å.
Volume 14.31 Å³/atom. Energy +1.3 meV/atom.
By those neighbours, the Co polyhedra share corners with one another and form isolated groups; the Sn polyhedra share corners and edges with one another and form sheets; no two S share an anion. All the bonds between cations and anions together form isolated groups and sheets.

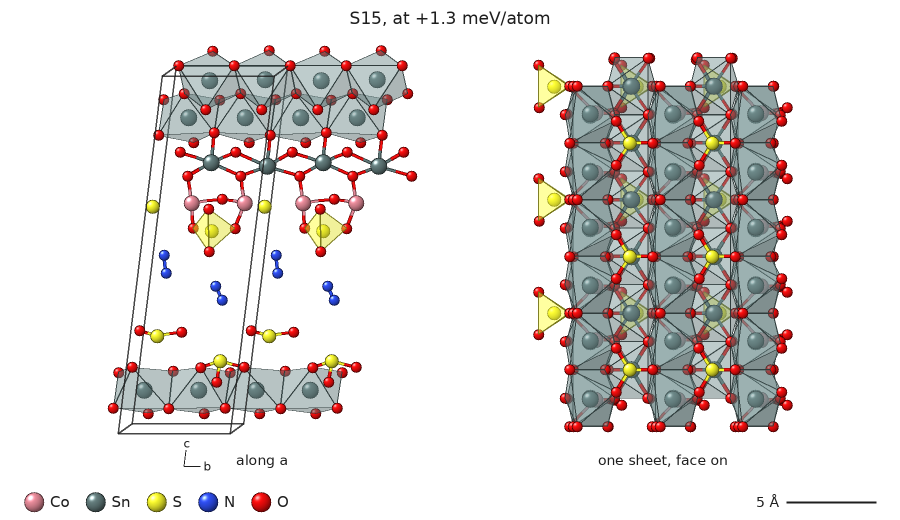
S15, at +1.3 meV/atom, seen along a (left) and as one sheet, face on (right), with its conventional cell outlined. Polyhedra are drawn round Sn and S where four to nine neighbours enclose it.

S16, with 42 atoms in the cell that was calculated:
P1; a 4.637, b 6.364, c 20.660, α 81.5, β 89.6, γ 90.0
Co 0.231 0.786 0.625
Co 0.230 0.311 0.625
Sn 0.656 0.380 0.977
Sn 0.160 0.183 0.861
Sn 0.649 0.489 0.749
Sn 0.150 0.080 0.096
Sn 0.651 0.879 0.980
Sn 0.160 0.688 0.861
Sn 0.663 0.994 0.739
Sn 0.150 0.565 0.096
S 0.911 0.044 0.634
S 0.093 0.236 0.274
S 0.735 0.580 0.560
S 0.625 0.778 0.189
N 0.136 0.116 0.482
N 0.073 0.148 0.431
N 0.447 0.586 0.382
N 0.452 0.759 0.381
O 0.364 0.345 0.050
O 0.851 0.108 0.023
O 0.452 0.147 0.936
O 0.374 0.453 0.824
O 0.448 0.274 0.706
O 0.881 0.226 0.784
O 0.551 0.766 0.563
O 0.448 0.747 0.705
O 0.939 0.039 0.279
O 0.463 0.982 0.168
O 0.851 0.608 0.023
O 0.993 0.299 0.145
O 0.452 0.652 0.936
O 0.953 0.415 0.904
O 0.951 0.915 0.904
O 0.374 0.956 0.818
O 0.936 0.605 0.507
O 0.881 0.719 0.784
O 0.550 0.391 0.563
O 0.923 0.549 0.625
O 0.931 0.424 0.280
O 0.463 0.594 0.168
O 0.333 0.844 0.052
O 0.904 0.802 0.138
Co has 3 O at 1.93–2.08 Å; Sn has 5 or 6 O at 1.98–2.18 Å; S has 0 to 4 O at 1.42–1.65 Å; N–N contacts of 1.10 Å.
Volume 14.36 Å³/atom. Energy +1.4 meV/atom.
By those neighbours, the Co polyhedra share corners with one another and form isolated groups; the Sn polyhedra share corners and edges with one another and form sheets; no two S share an anion. All the bonds between cations and anions together form isolated groups and sheets.

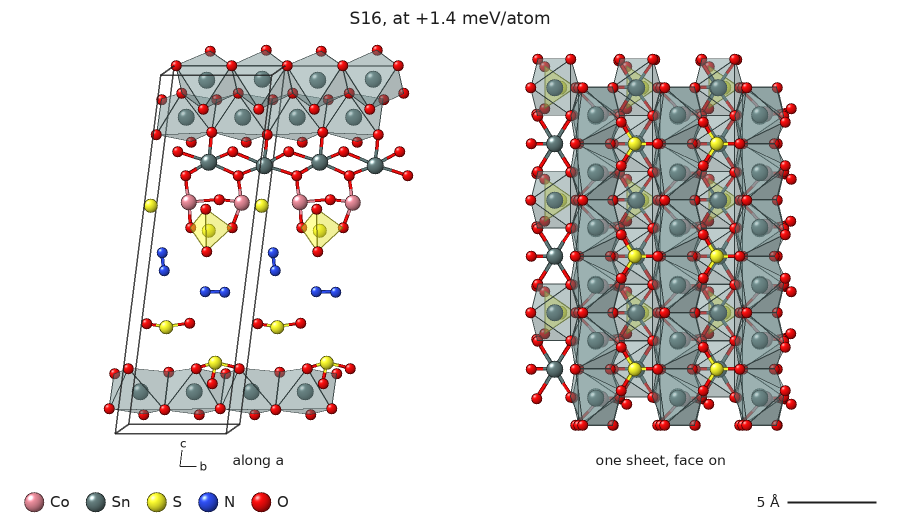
S16, at +1.4 meV/atom, seen along a (left) and as one sheet, face on (right), with its conventional cell outlined. Polyhedra are drawn round Sn and S where four to nine neighbours enclose it.

S33, with 42 atoms in the cell that was calculated:
P1; a 4.648, b 6.371, c 21.027, α 92.1, β 91.3, γ 90.0
Co 0.180 0.127 0.631
Co 0.180 0.654 0.632
Sn 0.661 0.931 0.971
Sn 0.150 0.665 0.859
Sn 0.625 0.904 0.749
Sn 0.171 0.703 0.086
Sn 0.656 0.431 0.973
Sn 0.150 0.170 0.859
Sn 0.635 0.403 0.741
Sn 0.171 0.187 0.086
S 0.866 0.391 0.637
S 0.893 0.966 0.256
S 0.677 0.883 0.570
S 0.660 0.456 0.177
N 0.024 0.368 0.484
N 0.880 0.368 0.442
N 0.362 0.792 0.413
N 0.517 0.879 0.385
O 0.380 0.940 0.043
O 0.863 0.686 0.016
O 0.450 0.179 0.931
O 0.360 0.913 0.823
O 0.413 0.662 0.709
O 0.861 0.662 0.783
O 0.494 0.070 0.572
O 0.413 0.137 0.708
O 0.045 0.773 0.264
O 0.497 0.647 0.156
O 0.863 0.187 0.016
O 0.014 0.951 0.133
O 0.450 0.674 0.931
O 0.946 0.423 0.900
O 0.947 0.923 0.900
O 0.359 0.412 0.817
O 0.881 0.876 0.521
O 0.861 0.155 0.783
O 0.494 0.696 0.572
O 0.868 0.891 0.635
O 0.051 0.158 0.265
O 0.498 0.259 0.156
O 0.348 0.440 0.044
O 0.935 0.450 0.128
Co has 3 O at 1.93–2.09 Å; Sn has 5 or 6 O at 1.98–2.17 Å; S has 0 to 4 O at 1.42–1.66 Å; N–N contacts of 1.10 Å.
Volume 14.81 Å³/atom. Energy +2.6 meV/atom.
By those neighbours, the Co polyhedra share corners with one another and form isolated groups; the Sn polyhedra share corners and edges with one another and form sheets; no two S share an anion. All the bonds between cations and anions together form isolated groups and sheets.

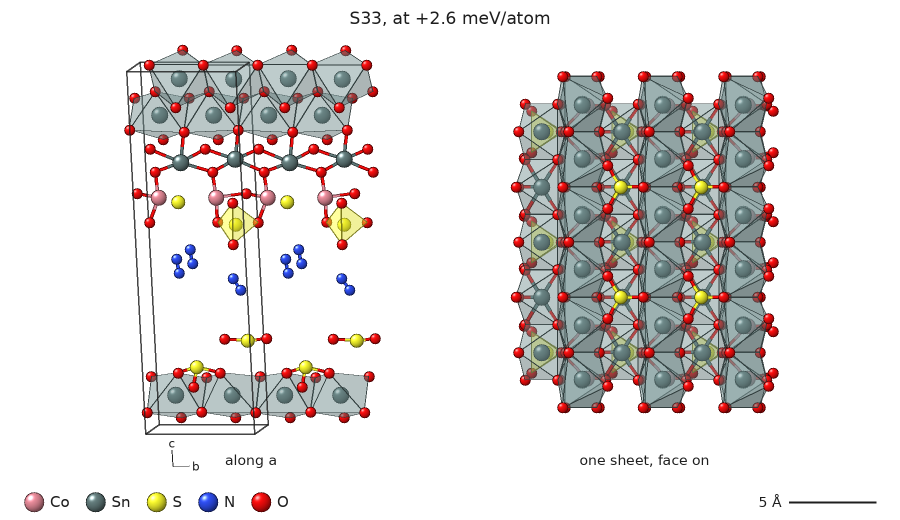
S33, at +2.6 meV/atom, seen along a (left) and as one sheet, face on (right), with its conventional cell outlined. Polyhedra are drawn round Sn and S where four to nine neighbours enclose it.

S36, with 42 atoms in the cell that was calculated:
P1; a 4.653, b 6.369, c 21.254, α 81.7, β 86.0, γ 90.0
Co 0.267 0.782 0.634
Co 0.267 0.311 0.634
Sn 0.610 0.883 0.973
Sn 0.146 0.689 0.860
Sn 0.668 0.491 0.750
Sn 0.071 0.585 0.088
Sn 0.603 0.383 0.974
Sn 0.146 0.187 0.860
Sn 0.679 0.995 0.743
Sn 0.071 0.071 0.088
S 0.953 0.045 0.639
S 0.980 0.743 0.261
S 0.791 0.576 0.574
S 0.521 0.284 0.179
N 0.172 0.120 0.484
N 0.036 0.136 0.444
N 0.348 0.666 0.390
N 0.522 0.645 0.422
O 0.298 0.849 0.045
O 0.793 0.612 0.017
O 0.416 0.654 0.933
O 0.373 0.958 0.819
O 0.470 0.272 0.711
O 0.889 0.721 0.785
O 0.607 0.762 0.574
O 0.470 0.748 0.711
O 0.821 0.931 0.271
O 0.366 0.488 0.158
O 0.793 0.113 0.017
O 0.900 0.805 0.136
O 0.371 0.455 0.824
O 0.416 0.152 0.933
O 0.923 0.418 0.902
O 0.889 0.227 0.785
O 0.022 0.600 0.526
O 0.927 0.918 0.901
O 0.607 0.389 0.574
O 0.950 0.544 0.639
O 0.824 0.546 0.270
O 0.365 0.100 0.158
O 0.266 0.349 0.045
O 0.815 0.308 0.130
Co has 3 O at 1.92–2.10 Å; Sn has 5 or 6 O at 1.98–2.17 Å; S has 0 to 4 O at 1.42–1.66 Å; N–N contacts of 1.10 Å.
Volume 14.80 Å³/atom. Energy +2.8 meV/atom.
By those neighbours, the Co polyhedra share corners with one another and form isolated groups; the Sn polyhedra share corners and edges with one another and form sheets; no two S share an anion. All the bonds between cations and anions together form isolated groups and sheets.

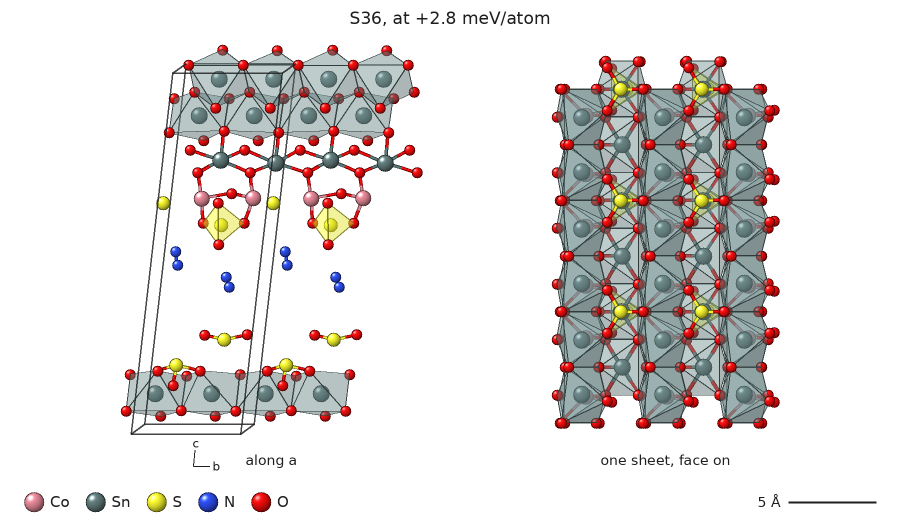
S36, at +2.8 meV/atom, seen along a (left) and as one sheet, face on (right), with its conventional cell outlined. Polyhedra are drawn round Sn and S where four to nine neighbours enclose it.

S38, with 42 atoms in the cell that was calculated:
P1; a 4.649, b 6.371, c 21.193, α 97.8, β 91.8, γ 90.0
Co 0.170 0.955 0.630
Co 0.170 0.483 0.629
Sn 0.669 0.373 0.969
Sn 0.151 0.072 0.856
Sn 0.630 0.268 0.738
Sn 0.182 0.182 0.084
Sn 0.661 0.873 0.970
Sn 0.151 0.571 0.856
Sn 0.622 0.772 0.746
Sn 0.182 0.667 0.084
S 0.857 0.222 0.635
S 0.907 0.500 0.253
S 0.665 0.692 0.568
S 0.675 0.966 0.175
N 0.011 0.157 0.481
N 0.863 0.132 0.439
N 0.347 0.681 0.411
N 0.525 0.611 0.382
O 0.390 0.405 0.041
O 0.872 0.142 0.013
O 0.455 0.105 0.929
O 0.359 0.303 0.815
O 0.407 0.992 0.706
O 0.859 0.035 0.781
O 0.482 0.879 0.570
O 0.407 0.516 0.706
O 0.066 0.314 0.263
O 0.511 0.150 0.154
O 0.872 0.643 0.013
O 0.025 0.445 0.131
O 0.455 0.603 0.929
O 0.951 0.340 0.897
O 0.948 0.841 0.898
O 0.360 0.805 0.820
O 0.869 0.670 0.519
O 0.859 0.541 0.781
O 0.482 0.506 0.569
O 0.858 0.721 0.633
O 0.059 0.699 0.262
O 0.511 0.762 0.154
O 0.358 0.905 0.041
O 0.948 0.943 0.126
Co has 3 O at 1.92–2.10 Å; Sn has 5 or 6 O at 1.98–2.17 Å; S has 0 to 4 O at 1.42–1.66 Å; N–N contacts of 1.10 Å.
Volume 14.80 Å³/atom. Energy +2.9 meV/atom.
By those neighbours, the Co polyhedra share corners with one another and form isolated groups; the Sn polyhedra share corners and edges with one another and form sheets; no two S share an anion. All the bonds between cations and anions together form isolated groups and sheets.

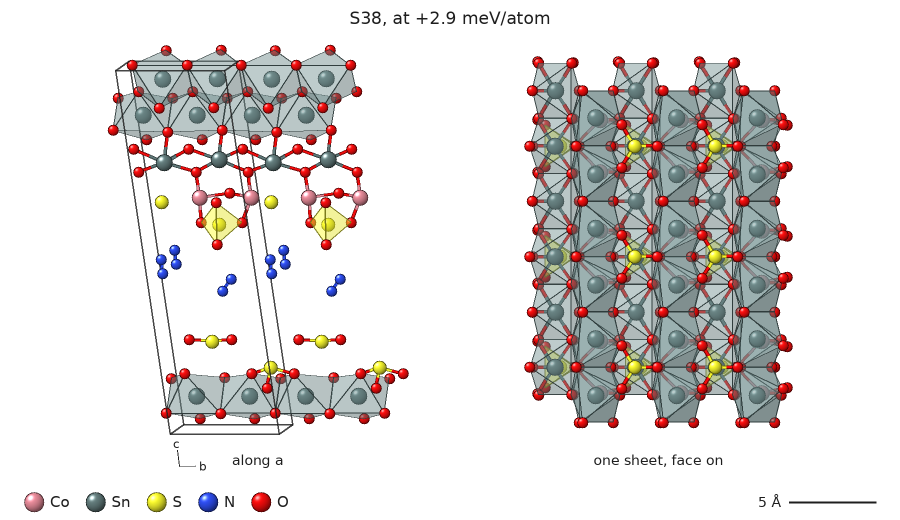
S38, at +2.9 meV/atom, seen along a (left) and as one sheet, face on (right), with its conventional cell outlined. Polyhedra are drawn round Sn and S where four to nine neighbours enclose it.

S43, with 42 atoms in the cell that was calculated:
P1; a 4.646, b 6.371, c 20.951, α 81.4, β 89.5, γ 90.0
Co 0.798 0.584 0.627
Co 0.796 0.059 0.627
Sn 0.338 0.150 0.973
Sn 0.843 0.958 0.858
Sn 0.361 0.762 0.747
Sn 0.837 0.335 0.089
Sn 0.345 0.650 0.973
Sn 0.843 0.456 0.858
Sn 0.351 0.266 0.738
Sn 0.837 0.850 0.089
S 0.113 0.318 0.634
S 0.123 0.009 0.261
S 0.296 0.851 0.565
S 0.353 0.547 0.181
N 0.953 0.382 0.478
N 0.082 0.417 0.434
N 0.573 0.013 0.400
N 0.629 0.843 0.409
O 0.624 0.114 0.045
O 0.140 0.379 0.017
O 0.547 0.420 0.931
O 0.631 0.725 0.821
O 0.570 0.020 0.705
O 0.128 0.992 0.782
O 0.480 0.663 0.567
O 0.570 0.545 0.706
O 0.967 0.197 0.268
O 0.514 0.364 0.159
O 0.140 0.877 0.017
O 0.999 0.070 0.136
O 0.547 0.922 0.931
O 0.047 0.186 0.900
O 0.051 0.686 0.900
O 0.631 0.228 0.816
O 0.089 0.874 0.515
O 0.128 0.498 0.782
O 0.479 0.037 0.566
O 0.108 0.820 0.630
O 0.969 0.811 0.269
O 0.514 0.752 0.159
O 0.656 0.614 0.045
O 0.075 0.572 0.131
Co has 3 O at 1.93–2.10 Å; Sn has 5 or 6 O at 1.98–2.17 Å; S has 0 to 4 O at 1.42–1.66 Å; N–N contacts of 1.10 Å.
Volume 14.60 Å³/atom. Energy +3.1 meV/atom.
By those neighbours, the Co polyhedra share corners with one another and form isolated groups; the Sn polyhedra share corners and edges with one another and form sheets; no two S share an anion. All the bonds between cations and anions together form isolated groups and sheets.

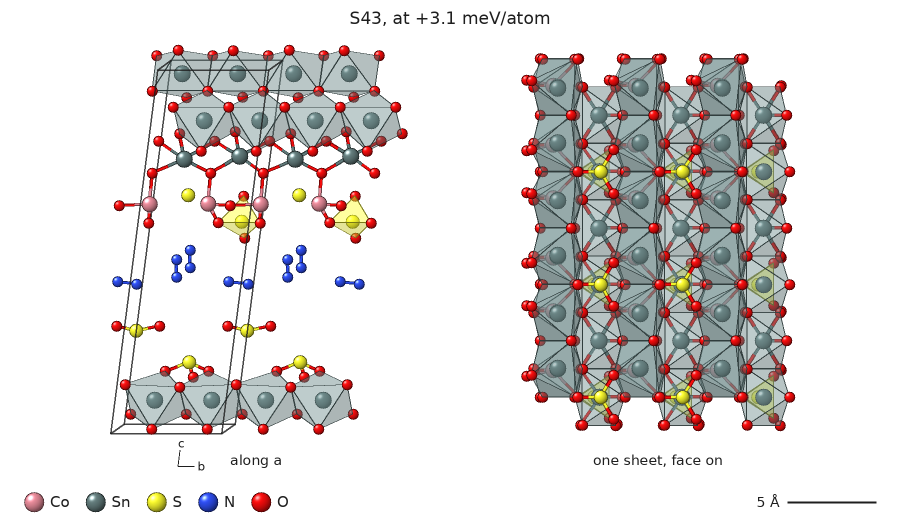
S43, at +3.1 meV/atom, seen along a (left) and as one sheet, face on (right), with its conventional cell outlined. Polyhedra are drawn round Sn and S where four to nine neighbours enclose it.

The lowest state's formation energy from the elements is -1.426 eV per atom. It lies at +136.2 meV/atom against the lowest mixture of the competing phases that were tried. At 0 K in this potential, CoSn4S2N2O12 is unstable against decomposition into CoSO4, SnO2, S and N2. In this potential, at 100, 200 and 300 K CoSn4S2N2O12 is unstable, and would split into CoSO4, S, SnO2 and N2 gas; at 450 and 600 K it is unstable, and would split into CoS2, CoSO4, SnO2, N2 gas and SO2 gas; at 750 K it is unstable, and would split into Co3S4, CoSO4, SnO2, N2 gas and SO2 gas; at 900 K it is unstable, and would split into Co2SnO4, Co3S4, SnO2, N2 gas and SO2 gas.
